# The statistical mechanics of Rb3Li2Tl2Ag2Sb9O27

The nominal charges in Rb3Li2Tl2Ag2Sb9O27 are Rb +1, Li +1, Tl +1, Ag +1, Sb +5 and O -2. This works out the orderings within each of its polymorphs, which polymorph is lowest at each temperature, and whether it would split into other compounds. These energies come from a learned interatomic potential, not from DFT, and are for static structures at zero pressure. Heights are in meV per atom above the lowest state that the search found. A structure is given by its space group, its conventional cell in Å and degrees, and one atom of each site, with its Wyckoff position and fractional coordinates. Wave vectors and meshes refer to the primitive cell that was calculated, which isn't always the one printed. An atom's neighbours are those within 1.2 times the distance of its nearest, with each distance scaled by the two atoms' covalent radii, and any within the sum of those radii.

## Exchanges

The energy in eV to exchange two atoms and relax, from the cheapest to the dearest exchange tried:
In S1, in a cell of 45 atoms: Li with Rb, 0.95 to 1.48; Li with Ag, 0.57 to 0.78; Li with Sb, 3.88 to 5.80; Li with Tl, 0.07 to 0.20; Rb with Ag, 0.27 to 0.70; Rb with Sb, 4.39 to 7.90; Rb with Tl, 0.00 to 0.25; Ag with Sb, 3.35 to 5.01; Ag with Tl, 0.18 to 0.40; Sb with Tl, 1.82 to 3.60.
In S3, in a cell of 45 atoms: Li with Rb, 0.40 to 1.34; Li with Ag, 0.68 to 0.94; Li with Sb, 4.03 to 5.90; Li with Tl, 0.14 to 0.88; Rb with Ag, 0.46 to 0.70; Rb with Sb, 5.28 to 8.49; Rb with Tl, 0.09 to 0.64; Ag with Sb, 3.57 to 5.15; Ag with Tl, 0.19 to 0.71; Sb with Tl, 1.81 to 3.79.
In S6, in a cell of 45 atoms: Li with Rb, 0.37 to 1.43; Li with Ag, 0.24 to 0.34; Li with Sb, 2.71 to 6.23; Li with Tl, 0.16 to 0.48; Rb with Ag, 0.43 to 1.01; Rb with Sb, 4.52 to 8.95; Rb with Tl, 0.18 to 0.30; Ag with Sb, 3.47 to 5.06; Ag with Tl, 0.12 to 0.24; Sb with Tl, 1.76 to 3.10.
In S7, in a cell of 45 atoms: Li with Rb, 0.42 to 1.62; Li with Ag, 0.22 to 0.59; Li with Sb, 2.89 to 6.70; Li with Tl, 0.11 to 0.49; Rb with Ag, 0.45 to 1.05; Rb with Sb, 3.18 to 7.68; Rb with Tl, 0.11 to 0.33; Ag with Sb, 3.40 to 5.32; Ag with Tl, 0.01 to 0.22; Sb with Tl, 1.73 to 2.95.
In S10, in a cell of 45 atoms: Li with Rb, 0.36 to 1.31; Li with Ag, 0.22 to 0.53; Li with Sb, 2.77 to 6.30; Li with Tl, 0.04 to 0.45; Rb with Ag, 0.45 to 0.81; Rb with Sb, 3.41 to 7.35; Rb with Tl, 0.15 to 0.32; Ag with Sb, 3.73 to 5.22; Ag with Tl, -0.01 to 0.32; Sb with Tl, 1.77 to 3.30.
In S11, in a cell of 45 atoms: Li with Rb, 0.19 to 1.36; Li with Ag, 0.17 to 0.41; Li with Sb, 3.94 to 6.17; Li with Tl, 0.16 to 0.53; Rb with Ag, 0.54 to 0.73; Rb with Sb, 4.56 to 7.95; Rb with Tl, 0.09 to 0.29; Ag with Sb, 3.40 to 4.69; Ag with Tl, 0.07 to 0.28; Sb with Tl, 1.71 to 3.65.
In S12, in a cell of 45 atoms: Li with Rb, 0.39 to 1.32; Li with Ag, 0.08 to 0.54; Li with Sb, 2.53 to 6.35; Li with Tl, 0.19 to 0.65; Rb with Ag, 0.47 to 0.82; Rb with Sb, 4.44 to 8.36; Rb with Tl, 0.14 to 0.32; Ag with Sb, 3.60 to 4.92; Ag with Tl, 0.03 to 0.21; Sb with Tl, 1.69 to 3.15.
In S13, in a cell of 45 atoms: Li with Rb, 0.35 to 1.34; Li with Ag, 0.07 to 0.50; Li with Sb, 2.97 to 5.58; Li with Tl, 0.21 to 0.46; Rb with Ag, 0.44 to 0.94; Rb with Sb, 4.74 to 8.66; Rb with Tl, 0.16 to 0.29; Ag with Sb, 3.52 to 5.06; Ag with Tl, -0.02 to 0.25; Sb with Tl, 1.82 to 2.87.
In S15, in a cell of 45 atoms: Li with Rb, 0.51 to 1.42; Li with Ag, 0.23 to 0.53; Li with Sb, 3.13 to 6.41; Li with Tl, 0.13 to 0.48; Rb with Ag, 0.51 to 0.68; Rb with Sb, 4.48 to 7.35; Rb with Tl, 0.15 to 0.34; Ag with Sb, 3.42 to 5.20; Ag with Tl, 0.04 to 0.20; Sb with Tl, 1.75 to 3.34.
In S16, in a cell of 45 atoms: Li with Rb, 0.55 to 1.46; Li with Ag, 0.22 to 0.59; Li with Sb, 2.78 to 6.37; Li with Tl, 0.12 to 0.43; Rb with Ag, 0.49 to 1.16; Rb with Sb, 5.66 to 7.30; Rb with Tl, 0.18 to 0.34; Ag with Sb, 3.61 to 5.25; Ag with Tl, 0.05 to 0.27; Sb with Tl, 1.69 to 3.21.
In S19, in a cell of 45 atoms: Li with Rb, 0.80 to 1.37; Li with Ag, 0.29 to 1.13; Li with Sb, 4.01 to 6.40; Li with Tl, 0.09 to 0.18; Rb with Ag, 0.44 to 0.80; Rb with Sb, 3.55 to 7.11; Rb with Tl, 0.05 to 0.29; Ag with Sb, 3.30 to 5.51; Ag with Tl, 0.01 to 0.19; Sb with Tl, 1.85 to 3.15.
In S20, in a cell of 45 atoms: Li with Rb, 0.96 to 1.89; Li with Ag, 0.36 to 0.43; Li with Sb, 2.10 to 5.99; Li with Tl, 0.14 to 0.78; Rb with Ag, 0.12 to 0.85; Rb with Sb, 5.26 to 7.93; Rb with Tl, 0.08 to 0.12; Ag with Sb, 3.94 to 5.22; Ag with Tl, 0.33 to 0.35; Sb with Tl, 1.64 to 3.75.
In S2589, in a cell of 45 atoms: Li with Rb, -0.11 to 0.07; Li with Ag, -0.08 to 0.02; Li with Sb, 0.45 to 2.46; Li with Tl, -0.11 to 0.22; Rb with Ag, -0.14 to 0.05; Rb with Sb, 1.76 to 5.61; Rb with Tl, 0.01 to 0.02; Ag with Sb, 1.17 to 3.55; Ag with Tl, -0.02 to 0.05; Sb with Tl, 0.93 to 1.78.

## Framework F1

Framework F1 was taken from state S1. In its cell of 45 atoms, Li, Rb, Ag and Tl share sites, which gives 7560 arrangements. With the shared sites taken as alike it has space group P1, and 1 symmetry operations map the cell on itself. 1817 distinct ones were relaxed. A lattice cluster expansion proposed most of them, by importance sampling, but every energy is the potential's own. In 1565 the atoms left the framework as they relaxed. Most random orderings don't keep this framework.

At 300 K, kT = 0.02585 eV. For F1, the 10 largest terms g exp(−ΔE/kT), with ΔE in eV for the cell of 45 atoms above its lowest ordering, and g the number of arrangements that an ordering stands for:
1 × exp(−0.0000/0.02585) = 1
1 × exp(−0.0005/0.02585) = 0.9793
1 × exp(−0.0013/0.02585) = 0.9524
1 × exp(−0.0020/0.02585) = 0.9263
1 × exp(−0.0389/0.02585) = 0.2219
1 × exp(−0.0389/0.02585) = 0.2219
1 × exp(−0.0546/0.02585) = 0.1209
1 × exp(−0.0588/0.02585) = 0.103
1 × exp(−0.0589/0.02585) = 0.1024
1 × exp(−0.0621/0.02585) = 0.09037
The other 1807 orderings add 0.4703.
Z = 5.189, so F = −kT ln Z = -0.0426 eV for the cell, or -0.95 meV/atom. The mean ΔE is 0.0175 eV, so S = ln Z + ⟨ΔE⟩/kT = 1.646 + 0.676 = 2.322 k for the cell, against ln 7560 = 8.931 k for a random arrangement.

At 900 K, kT = 0.07756 eV. For F1, the 10 largest terms g exp(−ΔE/kT), with ΔE in eV for the cell of 45 atoms above its lowest ordering, and g the number of arrangements that an ordering stands for:
1 × exp(−0.0000/0.07756) = 1
1 × exp(−0.0005/0.07756) = 0.9931
1 × exp(−0.0013/0.07756) = 0.9839
1 × exp(−0.0020/0.07756) = 0.9748
1 × exp(−0.0389/0.07756) = 0.6054
1 × exp(−0.0389/0.07756) = 0.6054
2.153 × exp(−0.1138/0.07756) = 0.4963
1 × exp(−0.0546/0.07756) = 0.4944
1 × exp(−0.0588/0.07756) = 0.4687
1 × exp(−0.0589/0.07756) = 0.4679
The other 1807 orderings add 12.25.
Z = 19.34, so F = −kT ln Z = -0.2297 eV for the cell, or -5.11 meV/atom. The mean ΔE is 0.1285 eV, so S = ln Z + ⟨ΔE⟩/kT = 2.962 + 1.656 = 4.618 k for the cell, against ln 7560 = 8.931 k for a random arrangement.

For F1 against temperature: the mean energy and the free energy of the arrangements (meV/atom above the lowest state, without vibrations), their entropy and heat capacity (k per atom), the lowest ordering's share, and the Warren–Cowley parameters of nearest shared sites (Li-Rb, Li-Ag, Li-Tl, Rb-Ag, Rb-Tl, Ag-Tl), which are negative where unlike neighbours are commoner than by chance. Where the atoms' sizes differ much, that shell can miss the longer bonds, and since the parameters are normalised by the overall composition they can then pass their usual bounds. An ordering's symmetry copies count as arrangements here. A random arrangement's entropy is 0.198 k per atom.
100 K: E 0.0, F -0.2, S 0.032, C 0.004, lowest 28%, α 0.56 0.99 -0.86 0.99 -0.28 -0.25
200 K: E +0.1, F -0.6, S 0.040, C 0.022, lowest 24%, α 0.57 0.91 -0.83 0.94 -0.21 -0.19; 1.1% has left the framework
300 K: E +0.4, F -0.9, S 0.052, C 0.035, lowest 19%, α 0.53 0.80 -0.81 0.87 -0.10 -0.11; 4.3% has left the framework
450 K: E +0.9, F -1.7, S 0.068, C 0.046, lowest 14%, α 0.42 0.65 -0.85 0.77 0.04 -0.02; 12% has left the framework; 3.5% rests on samples worth 4 independent ones
600 K: E +1.6, F -2.7, S 0.082, C 0.050, lowest 10%, α 0.31 0.54 -0.92 0.69 0.11 0.05; 19% has left the framework; 6.5% rests on samples worth 5 independent ones
750 K: E +2.2, F -3.8, S 0.093, C 0.051, lowest 6.9%, α 0.23 0.45 -1.00 0.63 0.15 0.09; 26% has left the framework; 9.0% rests on samples worth 7 independent ones
900 K: E +2.9, F -5.1, S 0.103, C 0.050, lowest 5.2%, α 0.17 0.39 -1.05 0.58 0.17 0.12; 31% has left the framework; 11% rests on samples worth 8 independent ones
1050 K: E +3.5, F -6.5, S 0.110, C 0.049, lowest 4.0%, α 0.13 0.34 -1.09 0.54 0.17 0.14; 34% has left the framework; 12% rests on samples worth 10 independent ones
1200 K: E +4.1, F -7.9, S 0.117, C 0.048, lowest 3.1%, α 0.10 0.29 -1.11 0.50 0.17 0.15; 38% has left the framework; 14% rests on samples worth 13 independent ones
1500 K: E +5.3, F -11.1, S 0.127, C 0.044, lowest 2.1%, α 0.07 0.21 -1.13 0.44 0.16 0.15; 42% has left the framework; 15% rests on samples worth 18 independent ones
1800 K: E +6.4, F -14.5, S 0.135, C 0.041, lowest 1.5%, α 0.05 0.14 -1.12 0.39 0.15 0.14; 46% has left the framework; 17% rests on samples worth 24 independent ones

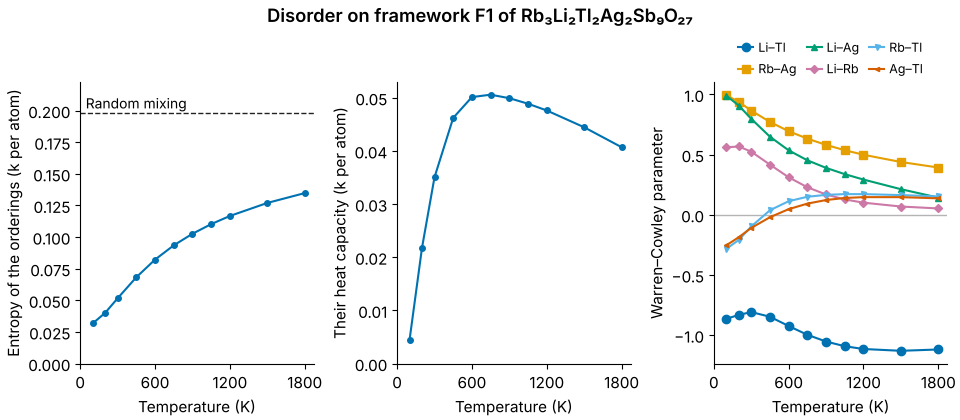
The orderings of framework F1 in equilibrium, without vibrations. Their entropy is 0.052 k per atom at 300 K and 0.103 at 900 K, against 0.198 for random mixing. A negative Warren–Cowley parameter means that unlike neighbours are commoner than by chance; up to 46% of the weight is on orderings that left the framework.

The lowest ordering of F1:
P1; a 8.011, b 8.177, c 10.531, α 72.9, β 84.9, γ 73.6
Rb 0.494 0.606 0.494
Rb 0.295 0.203 0.714
Rb 0.749 0.471 0.236
Li 0.690 0.995 0.563
Li 0.331 0.176 0.393
Tl 0.011 0.343 0.967
Tl 0.766 0.955 0.256
Ag 0.979 0.844 0.042
Ag 0.196 0.747 0.816
Sb 0.451 0.875 0.034
Sb 0.686 0.751 0.823
Sb 0.916 0.630 0.604
Sb 0.123 0.532 0.374
Sb 0.344 0.429 0.144
Sb 0.574 0.310 0.930
Sb 0.805 0.191 0.716
Sb 0.016 0.081 0.486
Sb 0.220 0.982 0.251
O 0.197 0.987 0.063
O 0.467 0.863 0.224
O 0.467 0.116 0.959
O 0.433 0.848 0.854
O 0.708 0.776 0.003
O 0.690 0.999 0.736
O 0.666 0.740 0.638
O 0.942 0.663 0.781
O 0.909 0.884 0.512
O 0.874 0.611 0.424
O 0.162 0.550 0.553
O 0.129 0.776 0.298
O 0.094 0.539 0.183
O 0.370 0.412 0.339
O 0.420 0.639 0.107
O 0.330 0.458 0.951
O 0.586 0.286 0.122
O 0.686 0.505 0.905
O 0.572 0.349 0.736
O 0.814 0.147 0.912
O 0.919 0.382 0.695
O 0.778 0.224 0.520
O 0.037 0.035 0.683
O 0.116 0.283 0.456
O 0.985 0.124 0.291
O 0.257 0.954 0.446
O 0.292 0.200 0.215
Rb has 8 or 9 O at 2.75–3.33 Å; Li has 4 O at 1.83–2.10 Å; Tl has 6 O at 2.61–2.94 Å; Ag has 4 or 5 O at 2.37–2.88 Å; Sb has 6 O at 1.90–2.04 Å.
Volume 14.06 Å³/atom. Energy 0.0 meV/atom.

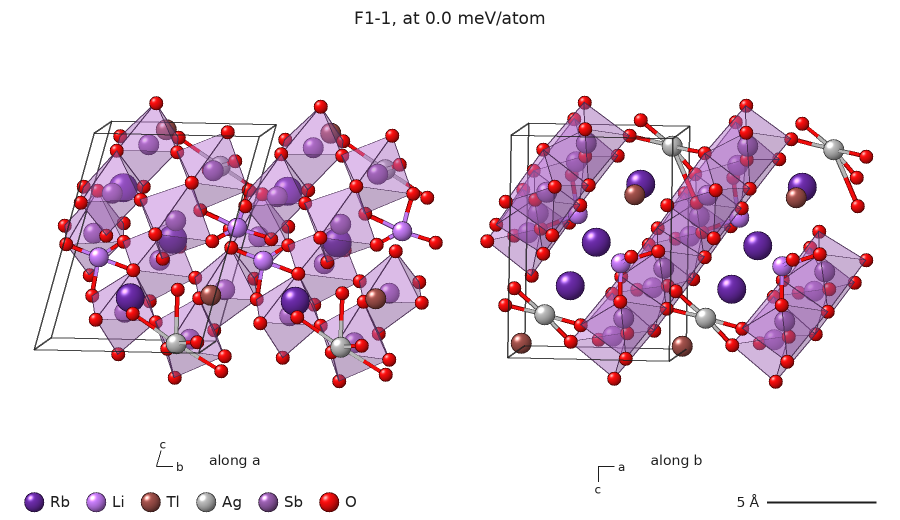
F1-1, at 0.0 meV/atom, seen along a (left) and along b (right), with its conventional cell outlined. Polyhedra are drawn round Sb, and the bonds of Rb and Tl are left out.

The special quasirandom structure of F1, relaxed:
P1; a 8.189, b 9.008, c 9.170, α 88.2, β 74.2, γ 79.5
Rb 0.171 0.994 0.992
Rb 0.868 0.564 0.456
Rb 0.561 0.188 0.793
Li 0.580 0.149 0.112
Li 0.012 0.262 0.476
Tl 0.016 0.313 0.775
Tl 0.747 0.818 0.207
Ag 0.308 0.708 0.271
Ag 0.402 0.486 0.515
Sb 0.140 0.560 0.966
Sb 0.239 0.332 0.187
Sb 0.353 0.092 0.403
Sb 0.468 0.864 0.615
Sb 0.584 0.656 0.844
Sb 0.688 0.442 0.077
Sb 0.798 0.207 0.291
Sb 0.913 0.970 0.503
Sb 0.026 0.764 0.730
O 0.004 0.761 0.952
O 0.162 0.552 0.741
O 0.922 0.481 0.010
O 0.140 0.551 0.187
O 0.238 0.340 0.971
O 0.006 0.295 0.273
O 0.254 0.318 0.405
O 0.339 0.111 0.187
O 0.115 0.070 0.483
O 0.395 0.087 0.603
O 0.430 0.868 0.405
O 0.229 0.854 0.709
O 0.512 0.874 0.817
O 0.543 0.643 0.636
O 0.344 0.644 0.940
O 0.588 0.657 0.067
O 0.677 0.438 0.862
O 0.478 0.356 0.120
O 0.672 0.422 0.298
O 0.804 0.221 0.072
O 0.594 0.114 0.307
O 0.787 0.190 0.509
O 0.938 0.000 0.282
O 0.713 0.877 0.508
O 0.883 0.965 0.723
O 0.060 0.768 0.503
O 0.828 0.663 0.751
Rb has 7 or 8 O at 2.71–3.25 Å; Li has 4 O at 1.79–2.07 Å; Tl has 5 or 6 O at 2.53–2.99 Å; Ag has 4 O at 2.41–2.53 Å; Sb has 6 O at 1.91–2.05 Å.
Volume 14.22 Å³/atom. Energy +21.5 meV/atom.

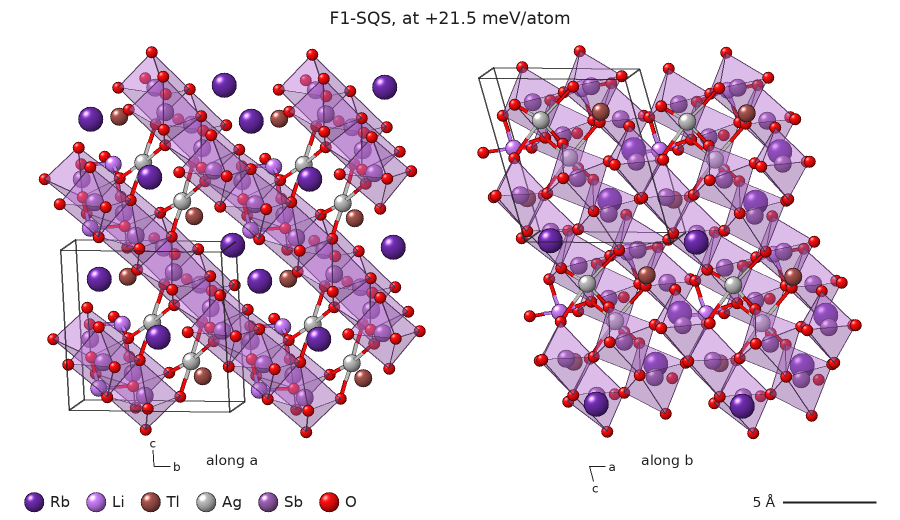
F1-SQS, at +21.5 meV/atom, seen along a (left) and along b (right), with its conventional cell outlined. Polyhedra are drawn round Sb, and the bonds of Rb and Tl are left out.

## Framework F2

Framework F2 was taken from state S2589. In its cell of 45 atoms, Li, Rb, Ag and Tl share sites, which gives 7560 arrangements. With the shared sites taken as alike it has space group Pm, and 2 symmetry operations map the cell on itself. 1440 distinct ones were relaxed. A lattice cluster expansion proposed most of them, by importance sampling, but every energy is the potential's own. In 156 the atoms left the framework as they relaxed.

At 300 K, kT = 0.02585 eV. For F2, the 10 largest terms g exp(−ΔE/kT), with ΔE in eV for the cell of 45 atoms above its lowest ordering, and g the number of arrangements that an ordering stands for:
10.91 × exp(−0.0000/0.02585) = 10.91
15.28 × exp(−0.0161/0.02585) = 8.206
8.112 × exp(−0.0001/0.02585) = 8.084
10.86 × exp(−0.0114/0.02585) = 6.982
13.98 × exp(−0.0226/0.02585) = 5.836
10.74 × exp(−0.0160/0.02585) = 5.777
15.92 × exp(−0.0294/0.02585) = 5.108
14.86 × exp(−0.0287/0.02585) = 4.896
13.99 × exp(−0.0302/0.02585) = 4.343
13 × exp(−0.0286/0.02585) = 4.303
The other 1430 orderings add 233.7.
Z = 298.1, so F = −kT ln Z = -0.1473 eV for the cell, or -3.27 meV/atom. The mean ΔE is 0.0447 eV, so S = ln Z + ⟨ΔE⟩/kT = 5.697 + 1.730 = 7.427 k for the cell, against ln 7560 = 8.931 k for a random arrangement.

At 900 K, kT = 0.07756 eV. For F2, the 10 largest terms g exp(−ΔE/kT), with ΔE in eV for the cell of 45 atoms above its lowest ordering, and g the number of arrangements that an ordering stands for:
15.28 × exp(−0.0161/0.07756) = 12.42
22.27 × exp(−0.0487/0.07756) = 11.88
10.91 × exp(−0.0000/0.07756) = 10.91
15.92 × exp(−0.0294/0.07756) = 10.9
13.98 × exp(−0.0226/0.07756) = 10.45
14.86 × exp(−0.0287/0.07756) = 10.26
17.64 × exp(−0.0426/0.07756) = 10.18
28.52 × exp(−0.0851/0.07756) = 9.526
13.99 × exp(−0.0302/0.07756) = 9.472
10.86 × exp(−0.0114/0.07756) = 9.376
The other 1430 orderings add 1380.
Z = 1486, so F = −kT ln Z = -0.5664 eV for the cell, or -12.59 meV/atom. The mean ΔE is 0.0896 eV, so S = ln Z + ⟨ΔE⟩/kT = 7.304 + 1.155 = 8.459 k for the cell, against ln 7560 = 8.931 k for a random arrangement.

For F2 against temperature: the mean energy and the free energy of the arrangements (meV/atom above the lowest state, without vibrations), their entropy and heat capacity (k per atom), the lowest ordering's share, and the Warren–Cowley parameters of nearest shared sites (Li-Rb, Li-Ag, Li-Tl, Rb-Ag, Rb-Tl, Ag-Tl), which are negative where unlike neighbours are commoner than by chance. Where the atoms' sizes differ much, that shell can miss the longer bonds, and since the parameters are normalised by the overall composition they can then pass their usual bounds. An ordering's symmetry copies count as arrangements here. A random arrangement's entropy is 0.198 k per atom.
100 K: E +100.4, F +99.4, S 0.114, C 0.055, lowest 22%, α 0.30 0.27 0.50 0.63 0.07 0.03; 2.1% has left the framework; 69% rests on samples worth 6 independent ones
200 K: E +100.8, F +98.2, S 0.150, C 0.044, lowest 7.5%, α 0.28 0.30 0.42 0.48 0.14 0.15; 6.1% has left the framework; 63% rests on samples worth 24 independent ones
300 K: E +101.1, F +96.8, S 0.165, C 0.031, lowest 3.7%, α 0.27 0.28 0.39 0.41 0.17 0.20; 7.0% has left the framework; 61% rests on samples worth 56 independent ones
450 K: E +101.5, F +94.6, S 0.176, C 0.023, lowest 1.9%, α 0.27 0.26 0.37 0.35 0.20 0.22; 6.9% has left the framework; 62% rests on samples worth 112 independent ones
600 K: E +101.7, F +92.3, S 0.182, C 0.018, lowest 1.2%, α 0.27 0.25 0.35 0.32 0.21 0.23; 6.7% has left the framework; 63% rests on samples worth 160 independent ones
750 K: E +101.9, F +90.0, S 0.185, C 0.015, lowest 0.9%, α 0.27 0.24 0.34 0.31 0.21 0.24; 6.4% has left the framework; 64% rests on samples worth 199 independent ones
900 K: E +102.1, F +87.5, S 0.188, C 0.013, lowest 0.7%, α 0.28 0.24 0.33 0.29 0.22 0.24; 6.2% has left the framework; 65% rests on samples worth 229 independent ones
1050 K: E +102.3, F +85.1, S 0.190, C 0.011, lowest 0.6%, α 0.28 0.24 0.32 0.29 0.22 0.24; 6.0% has left the framework; 66% rests on samples worth 253 independent ones
1200 K: E +102.4, F +82.6, S 0.191, C 0.009, lowest 0.5%, α 0.28 0.24 0.32 0.28 0.22 0.24; 5.9% has left the framework; 67% rests on samples worth 271 independent ones
1500 K: E +102.6, F +77.7, S 0.193, C 0.006, lowest 0.4%, α 0.28 0.24 0.31 0.27 0.23 0.25; 5.7% has left the framework; 67% rests on samples worth 297 independent ones
1800 K: E +102.7, F +72.7, S 0.194, C 0.005, lowest 0.4%, α 0.27 0.24 0.30 0.27 0.23 0.25; 5.5% has left the framework; 68% rests on samples worth 313 independent ones

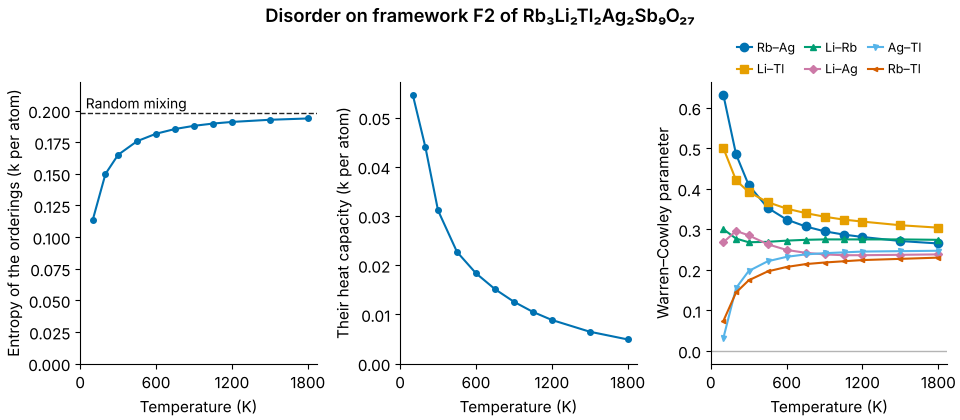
The orderings of framework F2 in equilibrium, without vibrations. Their entropy is 0.165 k per atom at 300 K and 0.188 at 900 K, against 0.198 for random mixing. A negative Warren–Cowley parameter means that unlike neighbours are commoner than by chance.

The lowest ordering of F2:
P1; a 3.952, b 11.775, c 11.779, α 90.0, β 90.0, γ 90.0
Rb 0.006 0.665 0.330
Rb 0.007 0.994 0.669
Rb 0.007 0.000 0.335
Li 0.006 0.331 0.727
Li 0.006 0.601 0.663
Tl 0.007 0.001 0.997
Tl 0.006 0.335 0.339
Ag 0.006 0.331 0.004
Ag 0.007 0.669 0.002
Sb 0.507 0.826 0.834
Sb 0.506 0.500 0.832
Sb 0.507 0.833 0.165
Sb 0.507 0.829 0.503
Sb 0.507 0.169 0.505
Sb 0.506 0.502 0.505
Sb 0.506 0.170 0.831
Sb 0.506 0.498 0.162
Sb 0.507 0.169 0.166
O 0.006 0.189 0.827
O 0.507 0.662 0.869
O 0.507 0.664 0.148
O 0.007 0.831 0.161
O 0.507 0.156 0.668
O 0.508 0.816 0.671
O 0.506 0.540 0.670
O 0.006 0.501 0.153
O 0.507 0.001 0.834
O 0.507 0.843 0.000
O 0.507 0.168 0.336
O 0.507 0.832 0.330
O 0.507 0.997 0.502
O 0.506 0.501 0.333
O 0.507 0.190 0.997
O 0.507 0.334 0.175
O 0.507 0.003 0.166
O 0.007 0.173 0.165
O 0.006 0.494 0.813
O 0.506 0.467 0.995
O 0.007 0.168 0.505
O 0.506 0.666 0.489
O 0.006 0.508 0.520
O 0.506 0.337 0.522
O 0.007 0.824 0.838
O 0.506 0.337 0.795
O 0.007 0.829 0.501
Rb has 12 O at 2.72–2.96 Å; Li has 4 O at 2.01–2.17 Å; Tl has 12 O at 2.71–2.98 Å; Ag has 9 or 10 O at 2.53–2.96 Å (uncounted ones from 3.04); Sb has 6 O at 1.92–2.06 Å.
Volume 12.18 Å³/atom. Energy +100.1 meV/atom.

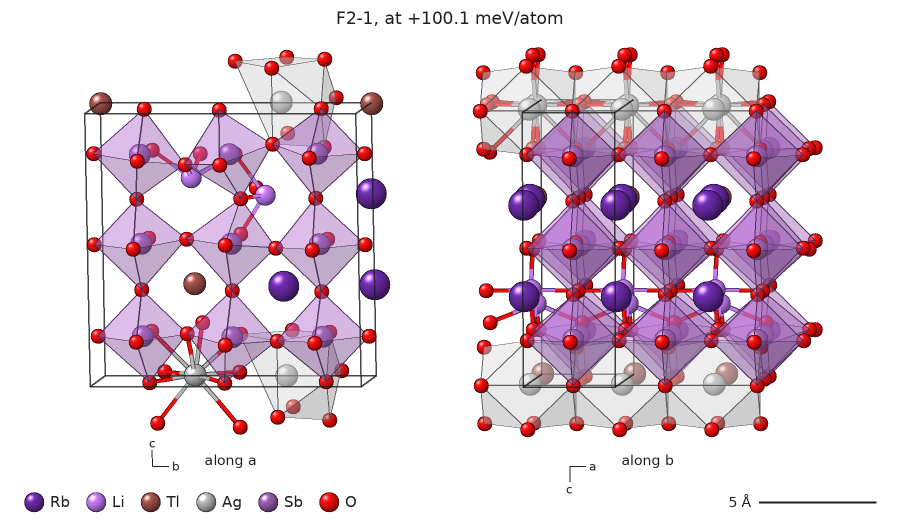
F2-1, at +100.1 meV/atom, seen along a (left) and along b (right), with its conventional cell outlined. Polyhedra are drawn round Ag and Sb where four to nine neighbours enclose it, and the bonds of Rb and Tl are left out.

The special quasirandom structure of F2, relaxed:
P1; a 3.940, b 11.812, c 11.835, α 90.1, β 90.0, γ 90.0
Rb 0.986 0.667 0.663
Rb 0.986 0.001 0.337
Rb 0.987 0.337 0.003
Li 0.988 0.667 0.273
Li 0.326 0.996 0.667
Tl 0.988 0.997 0.001
Tl 0.988 0.334 0.666
Ag 0.987 0.332 0.339
Ag 0.988 0.666 0.997
Sb 0.487 0.168 0.170
Sb 0.490 0.166 0.502
Sb 0.487 0.829 0.171
Sb 0.487 0.501 0.172
Sb 0.487 0.502 0.835
Sb 0.487 0.500 0.497
Sb 0.489 0.166 0.835
Sb 0.490 0.830 0.498
Sb 0.490 0.830 0.835
O 0.987 0.164 0.839
O 0.487 0.174 0.335
O 0.487 0.842 0.335
O 0.987 0.813 0.175
O 0.486 0.335 0.841
O 0.487 0.335 0.161
O 0.485 0.332 0.508
O 0.988 0.832 0.500
O 0.486 0.164 0.002
O 0.485 0.998 0.168
O 0.487 0.666 0.830
O 0.487 0.664 0.203
O 0.487 0.517 0.005
O 0.487 0.664 0.490
O 0.471 0.997 0.829
O 0.475 0.839 0.667
O 0.486 0.813 0.005
O 0.988 0.827 0.840
O 0.987 0.170 0.498
O 0.474 0.000 0.509
O 0.987 0.505 0.841
O 0.487 0.474 0.335
O 0.987 0.496 0.496
O 0.485 0.502 0.667
O 0.987 0.170 0.171
O 0.472 0.154 0.670
O 0.987 0.516 0.175
Rb has 12 O at 2.72–2.93 Å; Li has 4 O at 1.94–2.14 Å; Tl has 12 O at 2.71–2.99 Å; Ag has 12 O at 2.59–3.14 Å; Sb has 6 O at 1.94–2.03 Å.
Volume 12.24 Å³/atom. Energy +102.6 meV/atom.

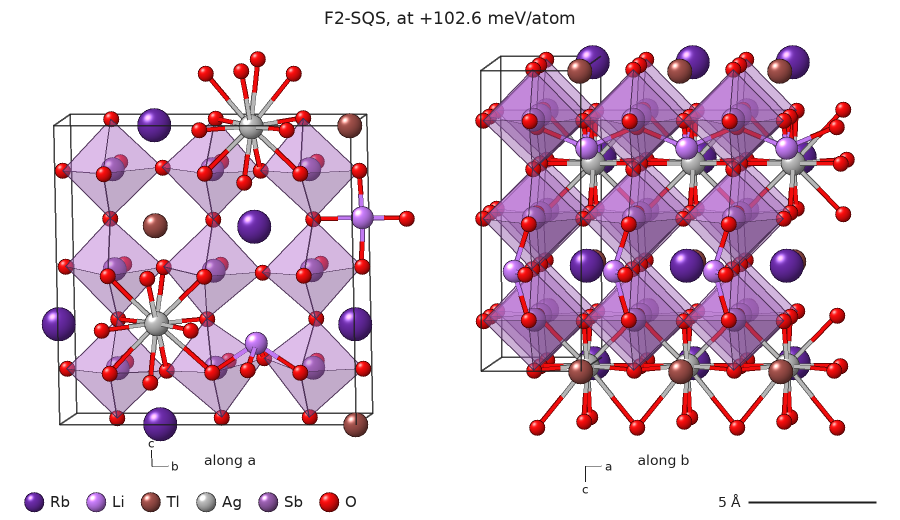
F2-SQS, at +102.6 meV/atom, seen along a (left) and along b (right), with its conventional cell outlined. Polyhedra are drawn round Sb, and the bonds of Rb and Tl are left out.

## Competing phases

501 phases of these elements were relaxed in the same potential. They are known or predicted structures, some with an element swapped. The lowest mixture of them with the composition Rb3Li2Tl2Ag2Sb9O27, by shares of the atoms, with formation energies in eV per atom:
0.2222 of LiSbO3 (Pnna), -1.9207
0.3778 of Rb2Sb4O11 (C2/m), -1.7311
0.1111 of TlSbO3 (R-3), -1.3898
0.0444 of Ag (Fm-3m), 0.0000
0.1111 of RbSbO3 (R-3), -1.7958
0.1333 of TlSbO4 (P21/c), -1.2859
The mixture's formation energy is -1.6062 and that of the lowest state of Rb3Li2Tl2Ag2Sb9O27 is -1.5056 eV per atom, so the crystal lies 100.6 meV/atom above the mixture at 0 K, without zero-point energy. At 0 K in this potential, Rb3Li2Tl2Ag2Sb9O27 is unstable against decomposition into LiSbO3, Rb2Sb4O11, TlSbO3, Ag, RbSbO3 and TlSbO4. A competing phase that the list lacks would raise that height.

Other phases, with the space group that each started in, its formation energy in eV per atom and its height in meV per atom above that mixture's plane:
Rb3Sb5O14 (Pbam) -1.745, 0
Tl2O3 (Ia-3) -0.791, +1
Ag (P63/mmc) 0.001, +2
Ag (P63/mmc) 0.004, +4
TlSbO4 (P21/c) -1.276, +10
Tl3SbO7 (Cmcm) -1.049, +13
LiSbO3 (C2/m) -1.905, +16
Tl2O3 (R-3c) -0.774, +18
Tl2O3 (Pbca) -0.771, +22
LiSbO3 (R-3) -1.891, +29
AgSbO3 (Fd-3m) -1.188, +36
LiSb3O8 (P21/c) -1.716, +40
TlSb2O6 (P-31m) -1.405, +47
AgSbO3 (C2/m) -1.174, +50
AgSbO3 (R-3) -1.171, +53
TlSbO4 (Cmmm) -1.224, +62
TlAgO2 (R-3m) -0.526, +64
TlAgO2 (P63/mmc) -0.526, +65
RbSb5O13 (P21/m) -1.612, +68
RbTl3O5 (Pnma) -0.951, +70
Li3SbO4 (P2/c) -2.097, +70
AgSbO3 (C2) -1.144, +79
Tl5SbO5 (Cmc21) -0.984, +90
Ag3SbO4 (P4122) -0.769, +92
TlSb5O13 (Cmcm) -1.479, +94
LiTl5O8 (F-43m) -0.880, +103
AgSb5O13 (Cmcm) -1.422, +108
TlSb2O6 (P-31m) -1.341, +111
Ag7Sb9O25 (R3m) -1.194, +111
Rb2Tl4O7 (P-31m) -0.991, +117
TlAg8 (I4/mmm) 0.026, +118
TlO (Aem2) -0.667, +132
Tl4O3 (P21/m) -0.671, +132
Li3SbO4 (Pmn21) -2.035, +132
Ag3O (P-31m) -0.055, +136
TlAg7 (Fm-3m) 0.033, +137
Tl2Sb3O9 (Pn-3) -1.284, +146
Ag6SbO6 (P-31c) -0.488, +159
RbTlO2 (R-3m) -1.144, +162
LiTlO2 (Pnma) -1.299, +163
Sb2O5 (C2/c) -1.471, +167
Li5SbO5 (C2/m) -2.112, +168
LiTlO2 (Pna21) -1.294, +168
Tl2Ag5O6 (P-31m) -0.307, +175
Rb3SbO4 (Pnma) -1.750, +184
LiTlO2 (I41/amd) -1.272, +190
LiTlO2 (R-3m) -1.270, +192
AgSb2O6 (P21/c) -1.166, +194
AgSb2O6 (P42/mnm) -1.162, +197
Ag2O (Pn-3m) -0.055, +200
Ag2O (Cmce) -0.055, +200
LiAg15 (P-6m2) -0.017, +200
RbLi6SbO6 (R-3m) -2.083, +216
Ag2O (Ibam) -0.036, +219
Li6TlSbO6 (R-3m) -1.931, +223
SbO2 (C2/c) -1.560, +224
SbO2 (Pna21) -1.555, +229
LiAg3O2 (Ibam) -0.607, +230
SbO2 (Pnna) -1.551, +233
Tl2O (R-3m) -0.569, +240
Tl2O (C2/m) -0.569, +240
Li7SbO6 (P1) -2.096, +248
Li7SbO6 (R3) -2.078, +266
Rb3SbO4 (P2/c) -1.660, +274
Sb6O13 (P21/m) -1.456, +274
Sb6O13 (Imm2) -1.456, +274
Rb2Tl12O7 (P-3) -0.707, +296
RbTl5O3 (P31m) -0.734, +301
LiAgO (I4/mmm) -1.104, +313
Ag2O (P-3m1) 0.062, +318
LiTl3O2 (C2/m) -0.919, +333
RbAg3O2 (Ibam) -0.397, +335
Li3TlO3 (P-31c) -1.601, +340
LiAg8 (I4/mmm) -0.038, +349
Ag4O3 (I41/amd) 0.021, +350
Li5TlO4 (P42/nmc) -1.781, +351
Sb3O8 (P2/c) -1.245, +354
Ag4O3 (P4/mmm) 0.040, +369
RbSbO2 (C2/c) -1.670, +383
AgO (P21/c) 0.000, +384
TlSbO2 (C2/c) -1.161, +385
RbAgO (I4/mmm) -0.824, +386
AgO (I41/a) 0.003, +386
LiAg2O2 (Pnma) -0.616, +387
Tl4Sb2O5 (Cm) -0.956, +389
Rb2Ag17 (R-3m) 0.092, +393
LiAg7 (Fm-3m) -0.042, +393
Rb5SbO5 (C2/c) -1.599, +396
Li3AgO3 (P42/mnm) -1.422, +400
Rb4Sb2O5 (Pnma) -1.684, +400
RbSbO2 (Pbcm) -1.652, +401
LiTlO (Pmmn) -1.290, +404
LiSbO2 (P21/c) -1.797, +412
Rb3Tl2O4 (C2/c) -1.066, +412
Sb4O7 (P-1) -1.462, +415
Rb4Sb2O5 (Cm) -1.668, +415
Li2Ag13 (P-1) -0.044, +421
Li3SbO3 (I-43m) -1.946, +421
AgO (C2/c) 0.040, +423
AgO (Cccm) 0.040, +423
LiAg14Sb (Amm2) -0.028, +428
RbAgO2 (Cmcm) -0.670, +429
Rb3SbO3 (P213) -1.669, +431
Ag8Sb (I4/mmm) 0.007, +431
Rb3TlO3 (P21/c) -1.239, +434
RbAgO2 (Pmmm) -0.663, +436
LiAgO2 (P42/mmc) -0.818, +436
RbTlO (C2/m) -1.048, +438
Rb3TlO3 (C2/m) -1.231, +442
RbAgO2 (C2/c) -0.652, +447
LiAg3O4 (P-43n) -0.369, +450
LiSbO2 (Ibam) -1.756, +453
RbSb3O5 (P21/c) -1.564, +453
Rb3SbO3 (C2/m) -1.645, +455
Rb5SbO5 (C2) -1.539, +457
Li2AgO2 (Immm) -1.244, +457
Li2Sb4O7 (C2/c) -1.662, +462
LiSbO2 (C2/c) -1.747, +462
LiAgO2 (P21/c) -0.790, +464
LiTlO (C2/m) -1.227, +467
LiAgO2 (C2/m) -0.784, +471
Li4Ag3O6 (Cm) -0.954, +472
Rb3SbO3 (I-43m) -1.628, +472
LiAgO2 (Pmna) -0.782, +472
Li4Ag3O6 (C2/m) -0.950, +476
LiAg6 (R-3m) -0.022, +476
Rb2Sb8O13 (P21/m) -1.533, +477
Rb2Sb4O7 (C2/c) -1.551, +477
Li3Ag2O4 (C2/m) -1.024, +478
Li3Ag2O4 (C2) -1.021, +481
Li4Ag3O6 (C2/m) -0.939, +487
RbSb5O8 (P-1) -1.516, +490
Rb3Ag2O4 (Amm2) -0.802, +492
Li5SbO4 (P21/m) -1.932, +499
Li2O (Fm-3m) -2.070, +508
LiO (P63/mmc) -1.613, +512
Ag13Sb2 (P-1) 0.007, +516
Rb4SbO4 (P21/c) -1.519, +517
Li3TlO2 (C2/m) -1.619, +518
LiAg5 (Cmmm) -0.059, +522
LiSb5O8 (P-1) -1.528, +523
LiO (P-62m) -1.602, +524
Tl4O (P-3m1) -0.294, +524
Rb8Tl2O7 (P21/c) -1.226, +533
Ag3O4 (P21/c) 0.097, +535
Sb2O3 (Fd-3m) -1.452, +536
Sb2O3 (Pccn) -1.446, +542
RbO2 (I4/mmm) -0.915, +549
RbO2 (P21/m) -0.912, +552
RbO2 (I4/mmm) -0.912, +552
LiO (Immm) -1.568, +558
LiO (Cmce) -1.562, +564
Sb2O3 (P21/c) -1.424, +564
RbAg5 (P6/mmm) 0.093, +570
Sb2O3 (P212121) -1.416, +572
Rb3AgO3 (P-1) -0.974, +580
Rb5TlO4 (Pbca) -1.232, +588
RbO2 (Cmmm) -0.875, +590
Ag2O3 (Fdd2) 0.132, +592
Li3Ag13 (Amm2) -0.061, +593
Rb2O3 (I-42d) -1.009, +595
Rb2O3 (R3c) -1.005, +599
Rb2O3 (I-43d) -0.988, +616
Rb3LiO8 (I4/mmm) -0.896, +621
LiAg4 (I4/m) -0.075, +622
Rb5TlO4 (Pmmn) -1.196, +624
Ag5Sb (Cmmm) 0.002, +639
RbO (Immm) -1.172, +642
RbO (Cmce) -1.169, +645
RbO3 (P21/c) -0.630, +660
Rb3AgO2 (P212121) -1.019, +666
RbO (P-62m) -1.146, +668
Rb3AgO2 (P21/c) -1.015, +671
RbLi3O2 (C2/m) -1.774, +700
Li2Ag7 (P-62m) -0.063, +711
LiO2 (Pbca) -0.954, +718
LiO2 (Pnnm) -0.954, +719
Rb3AgO2 (Ibam) -0.964, +722
Rb3TlO2 (P-1) -1.102, +723
RbO4 (P21/c) -0.461, +724
Rb2O9 (P21/c) -0.422, +725
LiO2 (Pa-3) -0.933, +740
Rb4TlO3 (Cc) -1.078, +744
Rb3TlO2 (Pnma) -1.077, +748
RbO8 (P1) -0.241, +758
O2 (C2/m) 0.000, +766
O2 (C2/m) 0.000, +767
O2 (P41212) 0.001, +767
RbO8 (C2) -0.226, +773
RbO8 (Cm) -0.225, +774
Ag4Sb (I4/m) 0.011, +775
LiAg3 (I4/mmm) -0.095, +776
LiAg3 (P63/mmc) -0.089, +782
LiAg3 (Pm-3m) -0.087, +784
RbLiO (Cmce) -1.581, +789
RbLiO (Pnma) -1.580, +791
Ag11Sb3 (Amm2) 0.000, +819
RbLiO (P4/nmm) -1.550, +820
LiO3 (Imm2) -0.619, +827
Tl (P63/mmc) 0.000, +831
Tl (Im-3m) 0.000, +831
Tl (Fm-3m) 0.002, +833
Tl (P63/mmc) 0.003, +834
Li3Ag8 (C2/m) -0.100, +850
LiO8 (Cm) -0.210, +858
RbAg3 (R-3m) 0.146, +861
Ag10Sb3 (P63/m) -0.003, +878
Li2TlAg5 (Pbam) -0.088, +887
Li2Ag5 (C2/m) -0.102, +894
Li2Ag5 (C2/c) -0.085, +910
Li3Ag7 (C2/m) -0.103, +942
Li3Ag7 (C2/m) -0.098, +947
Ag3Sb (Pmmn) -0.003, +952
LiTlAg2 (F-43m) -0.105, +974
RbTl12 (I4/mmm) -0.011, +976
RbTl11 (P6/mmm) -0.020, +980
LiTlAg2 (Fm-3m) -0.096, +983
Rb3Ag7 (Cmmm) 0.128, +987
RbTl4Ag (Pmma) -0.027, +1003
LiTl12 (Im-3) -0.019, +1016
Tl15Sb (P-6m2) 0.004, +1022
RbTl8 (I4/mmm) -0.034, +1022
LiAg2 (Fddd) -0.110, +1052
LiAg2 (Pnma) -0.107, +1055
RbTl7 (Immm) -0.018, +1067
Rb2O (Fm-3m) -1.090, +1073
Rb2O (Pnnm) -1.090, +1073
Rb2O (R-3m) -1.090, +1073
LiAg4Sb (Cmmm) -0.139, +1079
Tl12Sb (Im-3) 0.021, +1081
Rb2O (Pnma) -1.078, +1085
LiTl8 (I4/mmm) -0.036, +1089
RbAg2 (I4/mcm) 0.153, +1107
LiTl7 (Fm-3m) -0.043, +1119
RbTl5 (C2/m) -0.047, +1122
RbLiTl11 (C2/m) -0.057, +1134
Rb2TlAg3 (Pmma) 0.046, +1138
LiAg6Sb2 (C2/m) -0.088, +1148
Li4Ag7 (Immm) -0.109, +1158
Tl8Sb (I4/mmm) 0.001, +1164
RbTl4 (I4/mmm) -0.072, +1165
LiTl6 (R-3m) -0.043, +1167
Rb3Tl13 (Amm2) -0.039, +1172
Rb3Tl11 (Immm) -0.081, +1185
LiTl5 (P4/mmm) -0.082, +1191
Rb2Tl7 (P-3m1) -0.089, +1192
Li3Ag5 (Cmmm) -0.113, +1194
Li3Ag5 (I-4m2) -0.112, +1195
Tl7Sb (I4/mmm) 0.000, +1204
Rb5Tl11Ag2 (Amm2) -0.097, +1206
RbTl3 (Cmcm) -0.108, +1230
Tl13Sb2 (P-1) 0.003, +1233
LiTl4 (I4/mmm) -0.101, +1261
Rb2Ag3 (Immm) 0.120, +1264
RbTl3 (P63/mmc) -0.072, +1266
Li3TlAg4 (C2/m) -0.141, +1269
Li2Ag3 (C2/c) -0.120, +1274
LiTlAg (I4mm) -0.158, +1280
LiAg3Sb (Cmcm) -0.178, +1283
Li2Ag3 (I4/mmm) -0.106, +1288
Rb3AgO (P63/mmc) -0.581, +1288
Tl5Sb (Cmmm) -0.008, +1321
Li4Tl3Ag4 (Immm) -0.166, +1328
Li5Ag7 (P-1) -0.123, +1329
RbTl3 (I-4m2) -0.003, +1335
Li5Ag7 (C2/m) -0.107, +1345
RbAg4Sb2 (R-3m) -0.153, +1347
Rb2Tl5 (C2/c) -0.049, +1362
Li3Ag4 (C2/m) -0.125, +1369
Li3Ag4 (R-3) -0.121, +1372
RbTl2 (Imma) -0.135, +1372
LiTl3 (P63/mmc) -0.117, +1378
LiTl3 (Pm-3m) -0.114, +1380
LiTl3 (I4/mmm) -0.107, +1388
Rb5O2 (C2/c) -0.874, +1388
Li5TlAg6 (Immm) -0.127, +1394
RbTl2 (P63/mmc) -0.113, +1395
Tl13Sb3 (Amm2) 0.009, +1400
Rb5Tl9 (P-62m) -0.140, +1416
Li4Ag5 (C2/m) -0.129, +1420
Li4Ag5 (C2/m) -0.125, +1424
Tl2AgSb (R3m) 0.055, +1425
Tl4Sb (C2/m) 0.003, +1431
Rb6AgO2 (C2/m) -0.646, +1431
Li5Ag6 (C2/m) -0.130, +1454
Rb8Tl8O (R-3) -0.318, +1465
Li3Tl7 (C2/m) -0.146, +1482
Tl7Sb2 (Im-3m) -0.011, +1484
Rb5Tl3O (Cmcm) -0.464, +1488
Rb8Tl11 (R-3c) -0.151, +1534
Rb3O (P63/mcm) -0.801, +1536
LiTl2 (P4/mmm) -0.174, +1541
Li4Tl2Ag3 (P-3m1) -0.188, +1546
Rb2Tl3 (I4/mmm) -0.096, +1546
Rb4AgO (Cmcm) -0.482, +1553
Rb9Ag3O2 (P-3m1) -0.389, +1559
RbAg (R-3m) 0.140, +1570
Tl3Sb (P63/m) -0.007, +1571
Tl3Sb (P63/mmc) -0.005, +1573
Tl3Sb (Pm-3m) 0.002, +1580
LiAg2Sb (I4/mmm) -0.230, +1596
RbAg3Sb2 (C2/m) -0.150, +1600
LiAg (I41/amd) -0.139, +1603
LiAg2Sb (Fm-3m) -0.223, +1603
LiAg (Pm-3m) -0.136, +1606
Li3Tl5 (P4/mmm) -0.203, +1624
LiAg (I41/amd) -0.117, +1625
TlAgSb (Pna21) 0.078, +1628
RbTl6Sb2 (P4/mmm) -0.086, +1634
Li5Tl6Ag (Cmmm) -0.228, +1640
Li6TlAg5 (Immm) -0.163, +1649
Li5TlAg4 (P4/mmm) -0.165, +1661
Li5Tl4Ag2 (Pbam) -0.225, +1661
Li4TlAg3 (Pmma) -0.178, +1668
Rb3Ag3Sb2 (R-3m) -0.355, +1672
Li2Tl3 (I4/mmm) -0.220, +1673
Li11Tl9Ag4 (Cmmm) -0.229, +1680
Li3TlAg2 (Cmmm) -0.187, +1694
RbTl (Cmce) -0.134, +1712
Tl5Sb2 (C2/c) 0.033, +1717
Li2TlAg (F-43m) -0.229, +1721
Li2TlAg (Fm-3m) -0.226, +1724
RbTl (Cmcm) -0.100, +1746
Li3Tl4 (R-3m) -0.223, +1746
Rb5AgO (C2/c) -0.387, +1766
RbTl (P63/mmc) -0.078, +1767
Li8Tl11 (R-3c) -0.176, +1772
Li6Ag5 (I4/mmm) -0.125, +1776
Li3Tl2Ag (P4/mmm) -0.242, +1778
Tl7Sb3 (P63mc) 0.052, +1780
Li4Tl3Ag (I4/mmm) -0.262, +1792
Rb4O (P2/c) -0.648, +1794
Li5Tl6 (Immm) -0.241, +1796
RbTl (Fd-3m) -0.049, +1796
Li6Ag5 (Immm) -0.094, +1807
Li5Ag4 (C2/m) -0.126, +1810
Li5Tl4Ag (P4/mmm) -0.263, +1812
Li6Tl5Ag (Immm) -0.272, +1816
Li5Ag4 (I4/mmm) -0.114, +1822
RbTl2Sb (P21/m) -0.254, +1831
Tl2Sb (C2/m) 0.013, +1840
RbTl2Sb (Cmcm) -0.229, +1857
Li2Ag3Sb2 (C2/m) -0.229, +1858
RbTl4Sb2 (Cmmm) -0.116, +1859
LiTl (Pm-3m) -0.297, +1861
Li4Ag3 (C2/m) -0.124, +1867
Li4Ag3 (Immm) -0.121, +1871
Rb9O2 (P21/m) -0.596, +1884
RbAg2Sb2 (I4/mmm) -0.204, +1896
Rb5Tl4 (R-3m) -0.057, +1901
Rb3Tl7Sb4 (C2/m) -0.208, +1912
Li7Ag5 (P-1) -0.121, +1912
LiTl (Fd-3m) -0.221, +1937
Li7Ag5 (C2/m) -0.074, +1959
LiTl (Cmce) -0.197, +1961
Rb2AgSb (Cmcm) -0.420, +1965
Li3Ag2 (C2/m) -0.120, +1971
Li3Ag2 (Cmcm) -0.119, +1972
Tl5Sb3 (Cmmm) 0.029, +1981
Li3Ag2 (P4/mmm) -0.106, +1984
RbTl3Sb2 (C2/m) -0.144, +2022
Li5Tl4 (P-3m1) -0.281, +2024
Li6Tl5 (Immm) -0.254, +2025
Li8Ag5 (I-43m) -0.117, +2027
Rb3Tl3Sb2 (Cmcm) -0.308, +2031
Li4Tl3 (I4/mmm) -0.287, +2060
RbLi2Ag2Sb2 (R-3m) -0.425, +2071
Li5Ag3 (P4/mmm) -0.105, +2073
Tl3Sb2 (R-3c) 0.059, +2085
Rb16O3 (F222) -0.444, +2086
Rb6O (P63/m) -0.467, +2095
Li6Tl3Ag (P21/m) -0.243, +2097
Li12TlAg6 (R-3) -0.144, +2100
Li3Tl2 (R-3m) -0.304, +2119
Tl7Sb5 (Cm) 0.046, +2122
Li7Tl5 (R-3m) -0.254, +2125
LiAgSb (Imm2) -0.288, +2147
Tl4Sb3 (I4/mmm) 0.040, +2152
Rb13O2 (P-1) -0.420, +2162
Rb19O3 (Fm-3c) -0.409, +2166
Li3Ag2Sb2 (C2/m) -0.398, +2187
Li2AgSb (F-43m) -0.507, +2190
RbTlSb (C2/m) -0.312, +2191
Rb7O (P-6m2) -0.402, +2197
Li5Tl3 (Cmmm) -0.292, +2198
Tl5Sb4 (C2/m) 0.043, +2202
Li2Ag (Cmcm) -0.109, +2215
Rb2TlSb (P21/m) -0.378, +2215
Li2Ag (Pnma) -0.100, +2224
Li2AgSb (Cmcm) -0.441, +2256
RbTl2Sb2 (I4/mmm) -0.169, +2263
Li2Tl (Cmcm) -0.305, +2295
Rb5AgSb2 (R-3m) -0.434, +2308
Rb2Ag3Sb5 (Ibam) -0.167, +2315
Li9Ag4 (Fmm2) -0.090, +2323
Li2Tl (C2221) -0.255, +2345

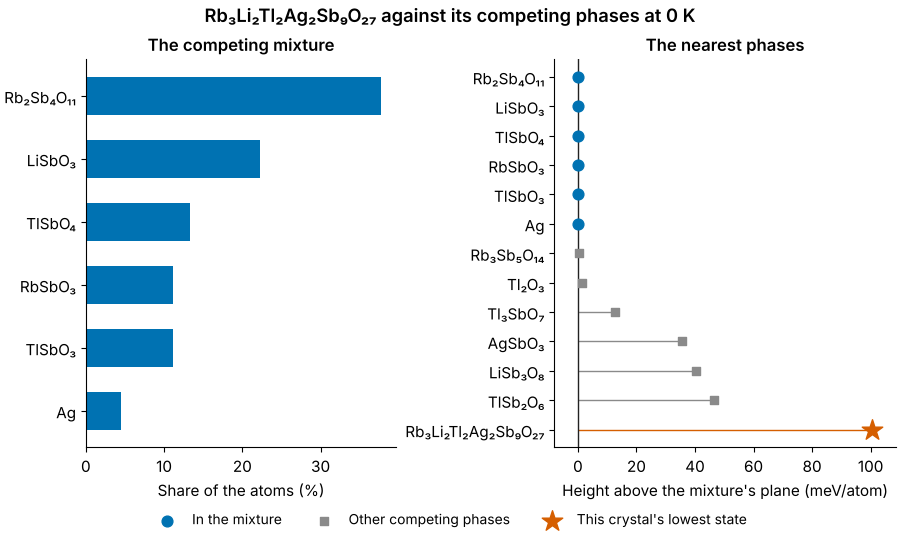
At 0 K the lowest state of Rb3Li2Tl2Ag2Sb9O27 lies 100.6 meV/atom above the lowest mixture of the competing phases that were tried, which by shares of the atoms is 38% Rb2Sb4O11, 22% LiSbO3, 13% TlSbO4, 11% RbSbO3, 11% TlSbO3 and 4.4% Ag. On the right, the lowest form of each nearby phase is set against a plane through the mixture's energies.

## The polymorphs against temperature

A polymorph is one ordered structure, or one framework with all its orderings, and states of nearly the same structure count as one. Its free energy is its static energy, with the free energy of its own orderings if it has any, plus harmonic vibrations, which for a framework are interpolated between those of up to three orderings. The symmetry copies of a framework's lowest ordering don't count as entropy in it, though some may remain where its symmetry wasn't found. Polymorphs don't mix: at each temperature the crystal takes the one of lowest free energy. The harmonic estimate flatters floppy frameworks, above all when hot, and knows nothing of melting. Orderings are worked out for only a few frameworks at most, so any other polymorph has no entropy of mixing, and its free energy is an upper bound.

The polymorphs in order of free energy at 300 K, with the space group (at a tolerance of its own, so it can differ from the other tables') and the volume in Å³/atom of the lowest state, and the energy in meV per atom above the products: static, and then the free energy at 100, 300, 600 and 900 K:
F1, P1, 14.06: +100.6; +99.0, +98.0, +95.8, +95.6 (orderings of one framework)
S23, P1, 13.74: +102.7; +100.6, +100.0, +98.7, +99.8 (its lowest state is S20)
S3, P1, 14.17: +101.2; +100.4, +100.0, +99.6, +101.8
S7, P1, 14.42: +101.8; +100.8, +100.5, +99.9, +102.1
S6, P1, 14.40: +101.8; +100.9, +100.5, +100.1, +101.6
S29, P1, 13.76: +102.8; +100.9, +100.6, +99.7, +101.3
S10, P1, 14.38: +102.0; +101.1, +100.8, +100.4, +102.7
S11, P1, 14.39: +102.0; +101.1, +100.9, +100.5, +102.8
S15, P1, 14.42: +102.2; +101.3, +101.0, +100.7, +103.0
S16, P1, 14.43: +102.3; +101.4, +101.0, +100.6, +102.9
F1-16, P1, 13.99: +102.7; +101.4, +101.1, +100.4, +102.2 (vibrations borrowed from the most alike state)
S42, P1, 13.78: +103.6; +101.7, +101.2, +100.0, +101.5
F1-18, P1, 14.17: +102.8; +101.5, +101.2, +100.5, +102.3 (vibrations borrowed from the most alike state)
S52, P1, 14.33: +104.1; +102.5, +101.2, +99.2, +99.8
S41, P1, 13.73: +103.5; +101.7, +101.2, +100.2, +101.7
S50, P1, 14.41: +104.0; +102.5, +101.4, +99.8, +100.7
S66, P1, 13.78: +104.3; +102.4, +101.6, +100.2, +101.3
S62, P1, 13.77: +104.3; +102.3, +101.6, +100.3, +101.5
S83, P1, 14.36: +104.6; +103.1, +102.0, +100.5, +101.5
S96, P1, 14.43: +104.8; +103.3, +102.0, +100.2, +101.0
S122, P1, 14.33: +105.2; +103.5, +102.2, +100.3, +100.9
S214, P1, 14.38: +106.3; +104.6, +103.2, +101.1, +101.6

Would Rb3Li2Tl2Ag2Sb9O27 split into other compounds? At each temperature in K, its lowest polymorph, that polymorph's free energy in meV per atom above the products', so that it splits where this is positive, and the reaction:
0 (static): S1, +100.6; Rb3Li2Tl2Ag2Sb9O27 → 2 LiSbO3 + Rb2Sb4O11 + TlSbO3 + 2 Ag + RbSbO3 + TlSbO4
100: F1, +99.0; 2 Rb3Li2Tl2Ag2Sb9O27 → 3 Rb2Sb4O11 + 2 TlSbO3 + Tl2O3 + 4 LiSbO3 + 4 Ag
200: F1, +98.5; 2 Rb3Li2Tl2Ag2Sb9O27 → 3 Rb2Sb4O11 + 2 TlSbO3 + Tl2O3 + 4 LiSbO3 + 4 Ag
300: F1, +98.0; 2 Rb3Li2Tl2Ag2Sb9O27 → 3 Rb2Sb4O11 + 2 TlSbO3 + Tl2O3 + 4 LiSbO3 + 4 Ag
450: F1, +96.9; 2 Rb3Li2Tl2Ag2Sb9O27 → 3 Rb2Sb4O11 + 2 TlSbO3 + Tl2O3 + 4 LiSbO3 + 4 Ag
600: F1, +95.8; 3 Rb3Li2Tl2Ag2Sb9O27 → 3 Rb2Sb4O11 + 3 TlSbO3 + 6 LiSbO3 + 6 Ag + Rb3Sb5O14 + Tl3SbO7
750: F1, +94.5; 3 Rb3Li2Tl2Ag2Sb9O27 → 3 Rb2Sb4O11 + 3 TlSbO3 + 6 LiSbO3 + 6 Ag + Rb3Sb5O14 + Tl3SbO7
900: F1, +95.6; 2 Rb3Li2Tl2Ag2Sb9O27 → 4 TlSbO3 + 4 LiSbO3 + 4 Ag + 2 Rb3Sb5O14 + O2 (gas)

In this potential, at 100, 200, 300 and 450 K Rb3Li2Tl2Ag2Sb9O27 is unstable, and would split into Ag, LiSbO3, Rb2Sb4O11, Tl2O3 and TlSbO3; at 600 and 750 K it is unstable, and would split into Ag, LiSbO3, Rb2Sb4O11, Rb3Sb5O14, Tl3SbO7 and TlSbO3; at 900 K it is unstable, and would split into Ag, LiSbO3, Rb3Sb5O14, TlSbO3 and O2 gas. The products are the lowest mixture of the competing phases at each temperature, as ordered harmonic solids or ideal gases at 1 bar. There are no liquids, so a temperature at which a gas appears is rough. They form no solid solutions, which flatters a hot crystal. Nothing here says how fast it would split. Among the products at 0 K, RbSbO3 and TlSbO4 came from a known structure with an element swapped. TlSbO3 had over 1% of imaginary modes in a small supercell, which were counted as real, so the products' free energy is rough. At 300 K, the form of Tl2O3 that is used had over 1% of imaginary modes in a small supercell, so the products' free energy is rough.

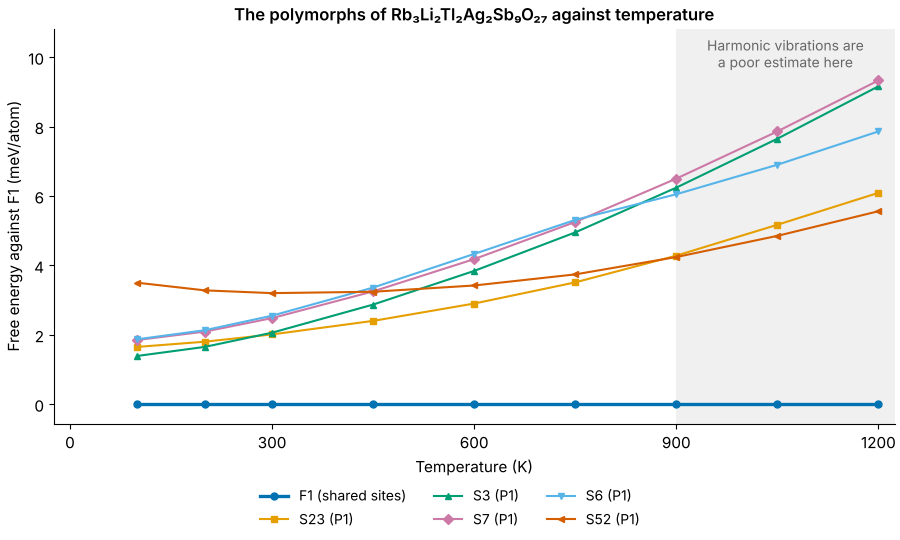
The free energies of the 6 polymorphs that come nearest to the lowest at some temperature up to 900 K, each with harmonic vibrations and any orderings of its own. The lowest is F1 from 100 to 900 K. The next is S23 at 300 K, 2.0 meV/atom higher, and S52 at 900 K, 4.2 meV/atom higher.

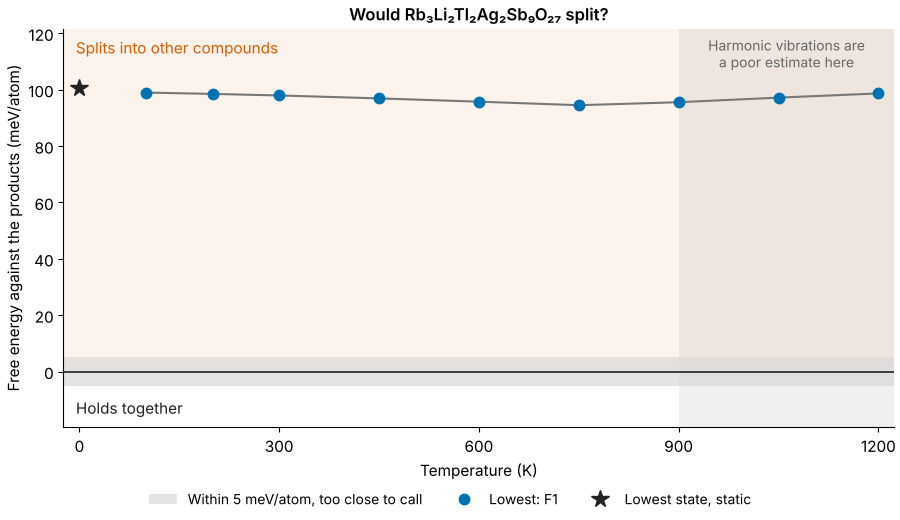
The free energy of the lowest polymorph against the lowest products at each temperature, in the learned potential with harmonic vibrations on both sides. It lies at +98.0 meV/atom at 300 K and +95.6 at 900 K. The products are Ag, LiSbO3, Rb2Sb4O11, Tl2O3 and TlSbO3 at 300 K, and Ag, LiSbO3, Rb3Sb5O14, TlSbO3 and O2 gas at 900 K. They form no solid solutions, and nothing is allowed to melt.
